# Isotope shifts of the vibrations: K3RbV8Ag3AuO24, polymorph F1

The nominal charges in K3RbV8Ag3AuO24 are K +1, Rb +1, V +5, Ag +1, Au +1 and O -2.

## Ordering F1-1 (C2)

It stands for 91% of the polymorph at 300 K. Its modes are its own, so what follows isn't averaged with other orderings.

The modes are from r²SCAN+rVV10, in our DFT code.

Changing an isotope changes the masses and leaves the force constants alone, so the shifts show which atoms each line belongs to. The dynamical matrix was built again from the force constants that were calculated for the vibrations at Γ, with each of the elements below in turn given another mass, and modes were paired by the overlap of their eigenvectors. A star marks a pair whose squared overlap is under 0.7, where the new mass mixes neighbouring modes and the shift means little. The masses are physical constants.

| Element | Usual mass (amu) | Substituted mass (amu) |
| --- | --- | --- |
| O | 15.999 | 17.999 |
| K | 39.098 | 40.962 |
| Rb | 85.468 | 86.909 |
| Ag | 107.868 | 108.905 |

| cm⁻¹ | Symmetry | O's share (%), and shift with ¹⁸O (cm⁻¹) | K's share (%), and shift with ⁴¹K (cm⁻¹) | Rb's share (%), and shift with ⁸⁷Rb (cm⁻¹) | Ag's share (%), and shift with ¹⁰⁹Ag (cm⁻¹) |
| --- | --- | --- | --- | --- | --- |
| 30.8 | B | 21, -0.41 | 7, -0.06 | 1, 0.00 | 45, -0.07 |
| 33.1 | A | 21, -0.43 | 2, -0.02 | 3, -0.01 | 61, -0.10 |
| 39.4 | B | 21, -0.52 | 14, -0.14 | 6, -0.02 | 35, -0.07 |
| 41.0 | B | 21, -0.53 | 3, -0.03 | 44, -0.15 | 4, -0.01 |
| 46.0 | A | 21, -0.60 | 19, -0.21 | 1, -0.01 | 29, -0.06 |
| 52.4 | B | 26, -0.83 | 37, -0.46 | 0, 0.00 | 17, -0.04 |
| 55.6 | B | 23, -0.80 | 4, -0.06 | 3, -0.02 | 33, -0.09 |
| 60.7 | B | 32, -1.18 | 7, -0.11 | 5, -0.03 | 28, -0.08 |
| 62.5 | A | 17, -0.69 | 4, -0.07 | 6, -0.03 | 32, -0.10 |
| 63.5 | A | 19, -0.75 | 3, -0.04 | 2, -0.01 | 67, -0.20 |
| 68.3 | A | 32, -1.34 | 18, -0.29 | 3, -0.02 | 9, -0.03 |
| 70.3 | B | 17, -0.78 | 6, -0.10 | 1, -0.01 | 25, -0.08 |
| 72.7 | B | 15, -0.65 | 6, -0.10 | 7, -0.04 | 56, -0.19 |
| 76.1 | A | 40, -1.84 | 3, -0.05 | 0, 0.00 | 11, -0.04 |
| 77.9 | A | 27, -1.30 | 6, -0.12 | 22, -0.14 | 26, -0.10 |
| 80.5 | B | 15, -0.71 | 4, -0.07 | 4, -0.03 | 63, -0.24 |
| 80.7 | A | 29, -1.40 | 10, -0.19 | 9, -0.06 | 31, -0.12 |
| 91.0 | A | 25, -1.38 | 24, -0.52 | 5, -0.04 | 7, -0.03 |
| 91.5 | B | 18, -1.13 | 18, -0.39 | 37, -0.31 | 13, -0.06 |
| 94.2 | B | 18, -0.90 | 9, -0.19 | 28, -0.20 | 20, -0.09 |
| 101.9 | A | 45, -2.68 | 16, -0.38 | 0, 0.00 | 18, -0.09 |
| 105.4 | B | 34, -2.11 | 32, -0.79 | 8, -0.07 | 11, -0.05 |
| 114.0 | B | 29, -2.21 | 36, -1.36 | 6, -0.06 | 11, -0.06 |
| 115.4 | B | 18, -1.05 | 48, -0.85 | 7, -0.06 | 8, -0.05 |
| 116.9 | A | 53, -4.01 | 35, -0.99 | 1, -0.01 | 5, -0.03 |
| 121.4 | A | 48, -3.36 | 8, -0.23 | 3, -0.03 | 2, -0.01 |
| 127.7 | B | 49, -3.74 | 25, -0.76 | 4, -0.04 | 2, -0.01 |
| 132.9 | A | 57, -4.55 | 15, -0.47 | 0, 0.00 | 13, -0.08 |
| 132.9 | B | 54, -4.59 | 28, -0.93 | 3, -0.03 | 7, -0.04 |
| 141.1 | B | 45, -3.61 | 24, -0.78 | 1, -0.01 | 15, -0.10 |
| 142.8 | A | 65, -5.22 | 18, -0.60 | 0, 0.00 | 6, -0.04 |
| 147.8 | A | 29, -2.54 | 33, -1.12 | 16, -0.20 | 5, -0.04 |
| 149.3 | B | 29, -2.48 | 40, -1.35 | 8, -0.10 | 3, -0.02 |
| 156.5 | B | 45, -4.01 | 11, -0.34 | 11, -0.14 | 9, -0.07 |
| 160.9 | A | 46, -4.65 | 30, -1.13 | 1, -0.02 | 8, -0.06 |
| 165.2 | A | 45, -4.45 | 17, -0.64 | 14, -0.19 | 5, -0.04 |
| 166.3 | B | 52, -5.22 | 13, -0.54 | 1, -0.01 | 11, -0.08 |
| 168.4 | A | 51, -5.26 | 17, -0.67 | 1, -0.02 | 7, -0.05 |
| 171.4 | B | 45, -4.96* | 25, -0.93 | 1, -0.01 | 4, -0.03 |
| 173.0 | B | 56, -4.99* | 20, -0.78 | 0, 0.00 | 11, -0.09 |
| 174.4 | A | 54, -5.50 | 24, -0.96 | 0, 0.00 | 11, -0.09 |
| 181.8 | A | 63, -6.09 | 18, -0.65 | 1, -0.02 | 3, -0.03 |
| 191.6 | B | 72, -7.94 | 15, -0.65 | 0, 0.00 | 7, -0.07 |
| 193.7 | B | 60, -6.75 | 15, -0.65 | 0, -0.01 | 6, -0.06 |
| 193.9 | A | 62, -7.14 | 10, -0.44 | 0, 0.00 | 6, -0.06 |
| 197.4 | B | 60, -6.94 | 7, -0.27 | 1, -0.01 | 4, -0.04 |
| 197.7 | A | 63, -7.10 | 16, -0.69 | 0, 0.00 | 7, -0.07 |
| 207.6 | A | 73, -8.77 | 4, -0.19 | 4, -0.07 | 1, -0.01 |
| 210.8 | A | 70, -8.47 | 16, -0.77 | 0, 0.00 | 1, -0.01 |
| 214.1 | B | 65, -8.06 | 5, -0.24 | 0, 0.00 | 3, -0.03 |
| 215.6 | B | 56, -6.96 | 9, -0.40 | 0, 0.00 | 1, -0.01 |
| 218.4 | A | 66, -8.28 | 5, -0.21 | 0, 0.00 | 1, -0.01 |
| 225.6 | A | 69, -8.70 | 11, -0.53 | 0, 0.00 | 1, -0.01 |
| 226.9 | B | 76, -9.97 | 4, -0.21 | 0, 0.00 | 1, -0.02 |
| 230.1 | B | 69, -9.49 | 5, -0.24 | 0, 0.00 | 1, -0.01 |
| 230.7 | A | 87, -11.59 | 0, -0.02 | 0, 0.00 | 2, -0.03 |
| 235.3 | B | 78, -10.54 | 3, -0.16 | 0, 0.00 | 1, -0.01 |
| 239.3 | B | 75, -9.86 | 4, -0.21 | 0, 0.00 | 1, -0.01 |
| 241.4 | A | 69, -9.36 | 2, -0.11 | 0, 0.00 | 1, -0.01 |
| 250.8 | A | 57, -8.11 | 8, -0.46 | 0, -0.01 | 0, 0.00 |
| 255.4 | B | 91, -13.28 | 0, -0.01 | 0, 0.00 | 1, -0.01 |
| 272.7 | A | 83, -12.99 | 0, -0.02 | 0, -0.01 | 0, 0.00 |
| 274.3 | B | 82, -12.93 | 1, -0.08 | 0, 0.00 | 0, 0.00 |
| 282.6 | B | 85, -13.82 | 0, -0.02 | 0, 0.00 | 0, -0.01 |
| 286.9 | A | 89, -14.71 | 0, -0.02 | 0, 0.00 | 0, 0.00 |
| 288.4 | B | 89, -14.67 | 0, -0.01 | 0, 0.00 | 0, 0.00 |
| 301.3 | A | 84, -14.42 | 0, 0.00 | 0, 0.00 | 0, 0.00 |
| 310.9 | B | 79, -14.14 | 0, 0.00 | 0, 0.00 | 0, 0.00 |
| 321.7 | A | 80, -14.88 | 0, -0.01 | 0, 0.00 | 0, 0.00 |
| 324.2 | B | 93, -17.27 | 0, -0.01 | 0, 0.00 | 0, 0.00 |
| 330.6 | B | 83, -15.58 | 0, -0.01 | 0, 0.00 | 0, 0.00 |
| 331.9 | A | 84, -16.13 | 0, 0.00 | 0, 0.00 | 0, 0.00 |
| 339.4 | B | 90, -17.59 | 0, 0.00 | 0, 0.00 | 0, 0.00 |
| 346.4 | A | 83, -16.65 | 0, 0.00 | 0, 0.00 | 0, 0.00 |
| 350.2 | A | 94, -18.82 | 0, -0.01 | 0, 0.00 | 0, 0.00 |
| 350.9 | B | 93, -18.66 | 0, -0.01 | 0, 0.00 | 0, 0.00 |
| 353.7 | A | 90, -18.25 | 0, 0.00 | 0, 0.00 | 0, 0.00 |
| 355.6 | B | 80, -16.25 | 0, -0.01 | 0, 0.00 | 0, 0.00 |
| 361.0 | A | 79, -16.50 | 0, 0.00 | 0, 0.00 | 0, 0.00 |
| 364.8 | B | 86, -17.98 | 0, -0.01 | 0, 0.00 | 0, 0.00 |
| 373.9 | A | 91, -19.44 | 0, -0.04 | 0, 0.00 | 0, 0.00 |
| 376.4 | A | 86, -18.47 | 0, -0.02 | 0, 0.00 | 0, 0.00 |
| 378.8 | B | 90, -19.57 | 0, -0.02 | 0, 0.00 | 0, 0.00 |
| 481.9 | B | 73, -20.29 | 0, -0.01 | 0, 0.00 | 0, 0.00 |
| 498.1 | A | 82, -24.05 | 0, -0.01 | 0, 0.00 | 0, 0.00 |
| 510.9 | B | 64, -19.13 | 0, -0.01 | 0, 0.00 | 0, 0.00 |
| 519.7 | A | 51, -15.13 | 0, -0.01 | 0, 0.00 | 0, 0.00 |
| 530.3 | B | 54, -16.62 | 0, -0.01 | 0, 0.00 | 0, 0.00 |
| 533.2 | A | 69, -22.55 | 0, -0.02 | 0, 0.00 | 0, 0.00 |
| 540.7 | B | 71, -21.25 | 0, 0.00 | 0, 0.00 | 0, 0.00 |
| 540.9 | A | 59, -18.81 | 0, -0.01 | 0, 0.00 | 0, 0.00 |
| 544.6 | A | 45, -10.82 | 0, 0.00 | 0, 0.00 | 0, 0.00 |
| 560.5 | B | 35, -10.69 | 0, -0.01 | 0, 0.00 | 0, 0.00 |
| 671.8 | A | 79, -30.21 | 0, 0.00 | 0, 0.00 | 0, 0.00 |
| 672.9 | B | 80, -30.46 | 0, 0.00 | 0, 0.00 | 0, 0.00 |
| 751.1 | B | 74, -31.66 | 0, 0.00 | 0, 0.00 | 0, 0.00 |
| 761.0 | A | 77, -33.37 | 0, 0.00 | 0, 0.00 | 0, 0.00 |
| 793.8 | A | 72, -32.47 | 0, 0.00 | 0, 0.00 | 0, 0.00 |
| 807.6 | B | 73, -33.36 | 0, 0.00 | 0, 0.00 | 0, 0.00 |
| 819.1 | A | 78, -36.76 | 0, -0.01 | 0, 0.00 | 0, 0.00 |
| 826.4 | B | 78, -37.35 | 0, -0.01 | 0, 0.00 | 0, 0.00 |
| 836.5 | A | 83, -39.54 | 0, -0.01 | 0, 0.00 | 0, 0.00 |
| 839.2 | B | 82, -38.88 | 0, -0.01 | 0, 0.00 | 0, 0.00 |
| 907.4 | B | 78, -42.21 | 0, 0.00 | 0, 0.00 | 0, 0.00 |
| 908.0 | A | 77, -42.12 | 0, 0.00 | 0, 0.00 | 0, 0.00 |
| 911.3 | B | 71, -37.29 | 0, 0.00 | 0, 0.00 | 0, 0.00 |
| 915.0 | A | 73, -38.13 | 0, 0.00 | 0, 0.00 | 0, 0.00 |
| 924.3 | B | 78, -38.77 | 0, 0.00 | 0, 0.00 | 0, 0.00 |
| 926.1 | B | 70, -37.39 | 0, 0.00 | 0, 0.00 | 0, 0.00 |
| 926.4 | A | 79, -39.54 | 0, 0.00 | 0, 0.00 | 0, 0.00 |
| 932.1 | A | 70, -37.15 | 0, 0.00 | 0, 0.00 | 0, 0.00 |
| 936.8 | A | 79, -40.93 | 0, 0.00 | 0, 0.00 | 0, 0.00 |
| 942.5 | B | 76, -39.63 | 0, 0.00 | 0, 0.00 | 0, 0.00 |
| 944.8 | B | 82, -43.17 | 0, 0.00 | 0, 0.00 | 0, 0.00 |
| 948.7 | A | 79, -41.71 | 0, 0.00 | 0, 0.00 | 0, 0.00 |
| 965.1 | B | 75, -40.85 | 0, 0.00 | 0, 0.00 | 0, 0.00 |
| 982.2 | A | 76, -41.89 | 0, 0.00 | 0, 0.00 | 0, 0.00 |

For a small change of mass, or a mode that the element dominates, and unless the mode mixes with a near one of its own symmetry, a shift is close to ω[√(1 − s(1 − m/m′)) − 1], where m and m′ are the two masses and s is the element's share of the kinetic energy. That is exact for a diatomic molecule, and for any mode to first order in the change of mass. For the mode at 945 cm⁻¹ (B) with ¹⁸O that is 944.8 × [√(1 − 0.819 × 0.1111) − 1] = -44.01 cm⁻¹, against -43.17 from the whole matrix. The shifts are harmonic, and leave out the change of volume and the disorder of a mixture of isotopes.

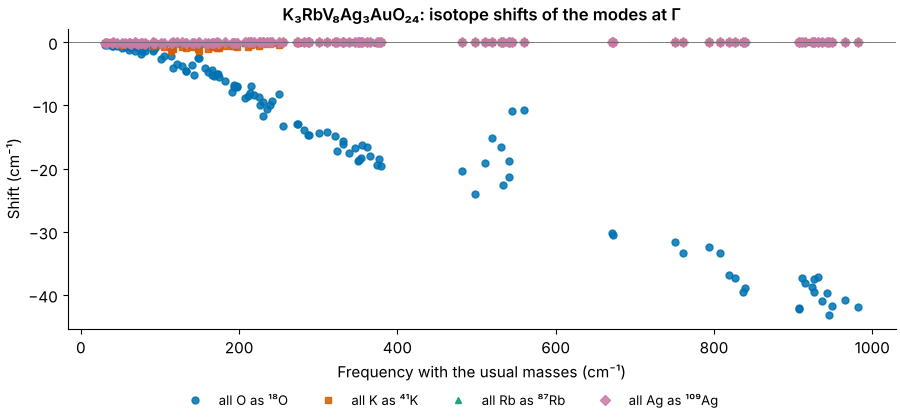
How far each real mode at Γ of ordering F1-1 (C2) moves when all atoms of one element are given another isotope's mass.
